# Photoelasticity: Si4SnPbO12, polymorph F1

The nominal charges in Si4SnPbO12 are Si +4, Sn +4, Pb +4 and O -2.

The state of this polymorph that was run is F1-1.

The modes are from r²SCAN+rVV10, and the response to a field from r²SCAN, in our DFT code.

A strain changes the refractive indices. The photoelastic tensor p is the slope of the inverse of ε∞ against the strain.

The relaxed cell was strained in each of the six ways, in both senses, with the atoms held at their fractional places. The stress in GPa, positive in tension, and the forces in eV/Å are from r²SCAN+rVV10 on a mesh of 7×7×3 k-points. ε∞ is from r²SCAN on a mesh of 5×5×2. Shears are engineering strains, and tensors are listed as xx, yy, zz, yz, xz and xy. Our DFT code returned:

```
strain xx +1%
stress 4.9243 1.6075 1.5495 0.0000 0.2138 0.0000
ε∞ 4.025351 4.012387 4.202520 0.000000 -0.013578 0.000000
O1 0.00670 0.00718 -0.04298
O2 0.00670 -0.00718 -0.04298
O3 -0.03107 0.00000 -0.01622
O4 -0.06088 0.00000 -0.04773
O5 0.02906 0.01471 -0.05429
O6 0.02906 -0.01471 -0.05429
O7 -0.00670 -0.00718 0.04298
O8 -0.00670 0.00718 0.04298
O9 0.03107 0.00000 0.01622
O10 0.06088 0.00000 0.04773
O11 -0.02906 -0.01471 0.05429
O12 -0.02906 0.01471 0.05429
Si1 0.01201 0.04403 -0.01296
Si2 -0.01201 -0.04403 0.01296
Si3 0.01201 -0.04403 -0.01296
Si4 -0.01201 0.04403 0.01296
Sn1 0.00000 0.00000 0.00000
Pb1 0.00000 0.00000 0.00000

strain xx -1%
stress -5.2330 -1.7146 -1.6676 0.0000 -0.1842 0.0000
ε∞ 3.922790 3.935851 4.115213 0.000000 0.012119 0.000000
O1 -0.01586 -0.00592 0.04703
O2 -0.01586 0.00592 0.04703
O3 0.02265 0.00000 0.00842
O4 0.05623 0.00000 0.04347
O5 -0.03884 -0.01447 0.05996
O6 -0.03884 0.01447 0.05996
O7 0.01586 0.00592 -0.04703
O8 0.01586 -0.00592 -0.04703
O9 -0.02265 0.00000 -0.00842
O10 -0.05623 0.00000 -0.04347
O11 0.03884 0.01447 -0.05996
O12 0.03884 -0.01447 -0.05996
Si1 -0.01194 -0.05044 0.01374
Si2 0.01194 0.05044 -0.01374
Si3 -0.01194 0.05044 0.01374
Si4 0.01194 -0.05044 -0.01374
Sn1 0.00000 0.00000 0.00000
Pb1 0.00000 0.00000 0.00000

strain yy +1%
stress 1.6253 4.9068 1.5493 0.0000 -0.2053 0.0000
ε∞ 4.012536 4.025189 4.202512 0.000000 0.013475 0.000000
O1 0.00863 0.02088 -0.02431
O2 0.00863 -0.02088 -0.02431
O3 -0.00541 0.00000 -0.05354
O4 -0.01869 0.00000 -0.05749
O5 0.00822 0.05110 -0.04940
O6 0.00822 -0.05110 -0.04940
O7 -0.00863 -0.02088 0.02431
O8 -0.00863 0.02088 0.02431
O9 0.00541 0.00000 0.05354
O10 0.01869 0.00000 0.05749
O11 -0.00822 -0.05110 0.04940
O12 -0.00822 0.05110 0.04940
Si1 -0.01190 -0.04178 -0.01296
Si2 0.01190 0.04178 0.01296
Si3 -0.01190 0.04178 -0.01296
Si4 0.01190 -0.04178 0.01296
Sn1 0.00000 0.00000 0.00000
Pb1 0.00000 0.00000 0.00000

strain yy -1%
stress -1.6957 -5.2521 -1.6673 0.0000 0.1931 0.0000
ε∞ 3.936014 3.922638 4.115218 0.000000 -0.012213 0.000000
O1 -0.00183 -0.02320 0.02215
O2 -0.00183 0.02320 0.02215
O3 0.00673 0.00000 0.05812
O4 0.02110 0.00000 0.06437
O5 -0.00241 -0.05577 0.04949
O6 -0.00241 0.05577 0.04949
O7 0.00183 0.02320 -0.02215
O8 0.00183 -0.02320 -0.02215
O9 -0.00673 0.00000 -0.05812
O10 -0.02110 0.00000 -0.06437
O11 0.00241 0.05577 -0.04949
O12 0.00241 -0.05577 -0.04949
Si1 0.01206 0.05283 0.01375
Si2 -0.01206 -0.05283 -0.01375
Si3 0.01206 -0.05283 0.01375
Si4 -0.01206 0.05283 -0.01375
Sn1 0.00000 0.00000 0.00000
Pb1 0.00000 0.00000 0.00000

strain zz +1%
stress 1.5401 1.5401 4.5992 0.0000 0.0000 0.0000
ε∞ 4.004208 4.004208 4.216896 0.000000 0.000000 0.000000
O1 0.01638 0.02838 -0.14188
O2 0.01638 -0.02838 -0.14188
O3 -0.03277 0.00000 -0.14188
O4 -0.03440 0.00000 -0.16586
O5 0.01720 0.02979 -0.16586
O6 0.01720 -0.02979 -0.16586
O7 -0.01638 -0.02838 0.14188
O8 -0.01638 0.02838 0.14188
O9 0.03277 0.00000 0.14188
O10 0.03440 0.00000 0.16586
O11 -0.01720 -0.02979 0.16586
O12 -0.01720 0.02979 0.16586
Si1 0.00000 0.00000 -0.01000
Si2 0.00000 0.00000 0.01000
Si3 0.00000 0.00000 -0.01000
Si4 0.00000 0.00000 0.01000
Sn1 0.00000 0.00000 0.00000
Pb1 0.00000 0.00000 0.00000

strain zz -1%
stress -1.6765 -1.6765 -4.7516 0.0000 0.0000 0.0000
ε∞ 3.945411 3.945411 4.100796 0.000000 0.000000 0.000000
O1 -0.01641 -0.02843 0.14330
O2 -0.01641 0.02843 0.14330
O3 0.03282 0.00000 0.14330
O4 0.03490 0.00000 0.16964
O5 -0.01745 -0.03022 0.16964
O6 -0.01745 0.03022 0.16964
O7 0.01641 0.02843 -0.14330
O8 0.01641 -0.02843 -0.14330
O9 -0.03282 0.00000 -0.14330
O10 -0.03490 0.00000 -0.16964
O11 0.01745 0.03022 -0.16964
O12 0.01745 -0.03022 -0.16964
Si1 0.00000 0.00000 0.01095
Si2 0.00000 0.00000 -0.01095
Si3 0.00000 0.00000 0.01095
Si4 0.00000 0.00000 -0.01095
Sn1 0.00000 0.00000 0.00000
Pb1 0.00000 0.00000 0.00000

strain yz +2%
stress -0.0662 -0.1482 -0.1523 4.2150 0.0014 -0.3985
ε∞ 3.972864 3.972017 4.155235 0.028042 0.000123 0.008329
O1 0.07707 -0.09439 0.07376
O2 -0.06799 -0.10023 -0.07200
O3 0.00162 -0.22292 0.01215
O4 0.00197 -0.27648 0.01368
O5 0.08300 -0.13931 0.09344
O6 -0.07393 -0.14179 -0.08577
O7 -0.07707 0.09439 -0.07376
O8 0.06799 0.10023 0.07200
O9 -0.00162 0.22292 -0.01215
O10 -0.00197 0.27648 -0.01368
O11 -0.08300 0.13931 -0.09344
O12 0.07393 0.14179 0.08577
Si1 0.20663 -0.02672 0.00112
Si2 -0.20663 0.02672 -0.00112
Si3 -0.20543 -0.02610 0.00116
Si4 0.20543 0.02610 -0.00116
Sn1 0.00000 0.00000 0.00000
Pb1 0.00000 0.00000 0.00000

strain yz -2%
stress -0.0662 -0.1482 -0.1523 -4.2150 0.0014 0.3985
ε∞ 3.972864 3.972017 4.155235 -0.028042 0.000123 -0.008329
O1 -0.06799 0.10023 -0.07200
O2 0.07707 0.09439 0.07376
O3 0.00162 0.22292 0.01215
O4 0.00197 0.27648 0.01368
O5 -0.07393 0.14179 -0.08577
O6 0.08300 0.13931 0.09344
O7 0.06799 -0.10023 0.07200
O8 -0.07707 -0.09439 -0.07376
O9 -0.00162 -0.22292 -0.01215
O10 -0.00197 -0.27648 -0.01368
O11 0.07393 -0.14179 0.08577
O12 -0.08300 -0.13931 -0.09344
Si1 -0.20543 0.02610 0.00116
Si2 0.20543 -0.02610 -0.00116
Si3 0.20663 0.02672 0.00112
Si4 -0.20663 -0.02672 -0.00112
Sn1 0.00000 0.00000 0.00000
Pb1 0.00000 0.00000 0.00000

strain xz +2%
stress 0.2497 -0.4653 -0.1521 0.0000 4.2137 0.0000
ε∞ 3.963907 3.980773 4.154957 0.000000 0.028001 0.000000
O1 -0.18300 0.07412 0.05048
O2 -0.18300 -0.07412 0.05048
O3 -0.06224 0.00000 -0.08702
O4 -0.10026 0.00000 -0.10289
O5 -0.23418 0.07988 0.06214
O6 -0.23418 -0.07988 0.06214
O7 0.18300 -0.07412 -0.05048
O8 0.18300 0.07412 -0.05048
O9 0.06224 0.00000 0.08702
O10 0.10026 0.00000 0.10289
O11 0.23418 -0.07988 -0.06214
O12 0.23418 0.07988 -0.06214
Si1 -0.02701 -0.20572 0.00114
Si2 0.02701 0.20572 -0.00114
Si3 -0.02701 0.20572 0.00114
Si4 0.02701 -0.20572 -0.00114
Sn1 0.00000 0.00000 0.00000
Pb1 0.00000 0.00000 0.00000

strain xz -2%
stress -0.5462 0.3329 -0.1526 0.0000 -4.2164 0.0000
ε∞ 3.980513 3.964078 4.154884 0.000000 -0.028058 0.000000
O1 0.17923 -0.07073 -0.03370
O2 0.17923 0.07073 -0.03370
O3 0.04838 0.00000 0.08127
O4 0.09004 0.00000 0.10401
O5 0.22825 -0.07690 -0.04136
O6 0.22825 0.07690 -0.04136
O7 -0.17923 0.07073 0.03370
O8 -0.17923 -0.07073 0.03370
O9 -0.04838 0.00000 -0.08127
O10 -0.09004 0.00000 -0.10401
O11 -0.22825 0.07690 0.04136
O12 -0.22825 -0.07690 0.04136
Si1 0.02581 0.20635 0.00114
Si2 -0.02581 -0.20635 -0.00114
Si3 0.02581 -0.20635 0.00114
Si4 -0.02581 0.20635 -0.00114
Sn1 0.00000 0.00000 0.00000
Pb1 0.00000 0.00000 0.00000

strain xy +2%
stress -0.1378 -0.0645 -0.0569 -0.3986 -0.0174 3.4168
ε∞ 3.973235 3.973860 4.157816 0.025637 0.000194 0.013021
O1 0.01814 0.01345 0.03644
O2 -0.01283 0.01029 -0.03889
O3 0.00651 -0.01495 0.00388
O4 0.00716 -0.05103 0.00396
O5 0.04032 0.01643 0.01409
O6 -0.03731 0.01608 -0.01245
O7 -0.01814 -0.01345 -0.03644
O8 0.01283 -0.01029 0.03889
O9 -0.00651 0.01495 -0.00388
O10 -0.00716 0.05103 -0.00396
O11 -0.04032 -0.01643 -0.01409
O12 0.03731 -0.01608 0.01245
Si1 0.09429 -0.02859 0.00066
Si2 -0.09429 0.02859 -0.00066
Si3 -0.09473 -0.01932 0.00043
Si4 0.09473 0.01932 -0.00043
Sn1 0.00000 0.00000 0.00000
Pb1 0.00000 0.00000 0.00000

strain xy -2%
stress -0.1378 -0.0645 -0.0569 0.3986 -0.0174 -3.4168
ε∞ 3.973235 3.973860 4.157816 -0.025637 0.000194 -0.013021
O1 -0.01283 -0.01029 -0.03889
O2 0.01814 -0.01345 0.03644
O3 0.00651 0.01495 0.00388
O4 0.00716 0.05103 0.00396
O5 -0.03731 -0.01608 -0.01245
O6 0.04032 -0.01643 0.01409
O7 0.01283 0.01029 0.03889
O8 -0.01814 0.01345 -0.03644
O9 -0.00651 -0.01495 -0.00388
O10 -0.00716 -0.05103 -0.00396
O11 0.03731 0.01608 0.01245
O12 -0.04032 0.01643 -0.01409
Si1 -0.09473 0.01932 0.00043
Si2 0.09473 -0.01932 -0.00043
Si3 0.09429 0.02858 0.00066
Si4 -0.09429 -0.02858 -0.00066
Sn1 0.00000 0.00000 0.00000
Pb1 0.00000 0.00000 0.00000
```

For the strain xx, ε∞ xx has the slope (4.025351 − 3.922790)/0.02 = 5.1280. The slope of the inverse is −ε∞⁻¹ (slope) ε∞⁻¹. Here and for the indices, ε∞ is the unstrained one of the permittivity's run, from a mesh of 5×5×2, whose xx, yy, zz, yz, xz and xy are 3.9830, 3.9830, 4.2035, 0.0000, 0.0000, 0.0000. With the light's pairs xx, yy, zz, yz, xz and xy as rows and the strains as columns, and averaged over the symmetry, p with the atoms held is:

```
-0.323  -0.241  -0.185   0.000   0.026   0.000
-0.241  -0.323  -0.185   0.000  -0.026   0.000
-0.247  -0.247  -0.329   0.000   0.000   0.000
 0.000   0.000   0.000  -0.084   0.000  -0.077
 0.077  -0.077   0.000   0.000  -0.084   0.000
 0.000   0.000   0.000  -0.026   0.000  -0.041
```

The strain's forces shift the atoms by the inverse of the force constants times those forces, and the Raman tensors turn the shifts into a further change of ε∞, 4π/V times their product. That adds:

```
-0.052  -0.031  -0.034   0.000   0.028   0.000
-0.031  -0.052  -0.034   0.000  -0.028   0.000
-0.079  -0.079  -0.149   0.000   0.000   0.000
 0.000   0.000   0.000   0.067   0.000   0.014
-0.014   0.014   0.000   0.000   0.067   0.000
 0.000   0.000   0.000  -0.028   0.000  -0.010
```

So the whole tensor is:

```
-0.375  -0.272  -0.220   0.000   0.054   0.000
-0.272  -0.375  -0.220   0.000  -0.054   0.000
-0.326  -0.326  -0.477   0.000   0.000   0.000
 0.000   0.000   0.000  -0.017   0.000  -0.063
 0.063  -0.063   0.000   0.000  -0.017   0.000
 0.000   0.000   0.000  -0.054   0.000  -0.051
```

The strain zz was repeated from a mesh of 7×7×3, which returned these values of ε∞ for its two senses:

```
4.014224 4.014224 4.259278 0.000000 0.000000 0.000000
3.952988 3.952988 4.138299 0.000000 0.000000 0.000000
```

Its largest entry is p₃₃ = -0.477. The entries with the atoms held miss the crystal's symmetry by up to 0.0001, the tests of the frequencies move the ions' part by up to 0.0004, and the Raman tensors' error by up to 0.0005. That repeat moves its column by up to 0.0138. In quadrature, and rounded up, that is ±0.014. The cutoff and the size of the strains weren't tested.

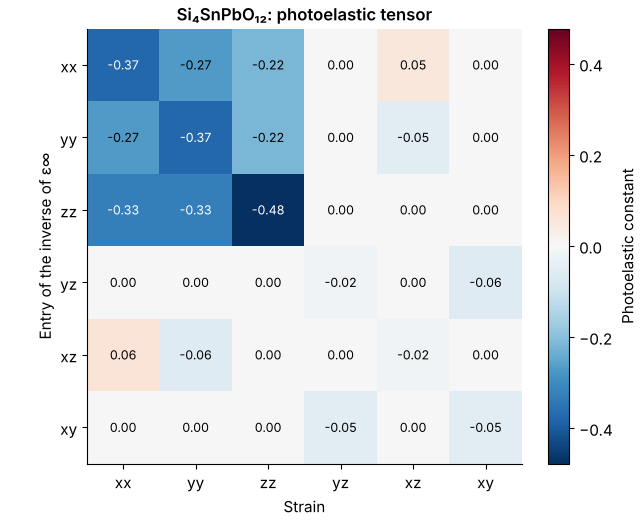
The photoelastic constants of polymorph F1 of Si4SnPbO12, with the atoms free: the change of each entry of the inverse of ε∞ for each strain.

The same stresses and forces give the elastic constants in GPa, with the atoms free:

```
492.7  162.0  136.7    0.0   28.9    0.0
162.0  492.7  136.7    0.0  -28.9    0.0
136.7  136.7  375.1    0.0    0.0    0.0
  0.0    0.0    0.0  135.0    0.0  -28.9
 28.9  -28.9    0.0    0.0  135.0    0.0
  0.0    0.0    0.0  -28.9    0.0  165.3
```

Their inverse gives the strains for a pressure of 1 GPa as -0.1145, -0.1145, -0.1831, 0.0000, 0.0000, 0.0000%. Through p, ε∞ then changes by -0.01814, -0.01814 and -0.02866 along x, y and z, and over 2n that is -0.00454, -0.00454 and -0.00699 in the index for each GPa.

Sound bends light in proportion to n⁶p²/ρv³. The density ρ is 6230 kg/m³, and the speed v of a compression along each axis, taken as √(C/ρ) with that axis's own constant, is 8893, 8893 and 7760 m/s. With the light's polarisation as rows and the sound's direction as columns, the figures in 10⁻¹⁵ s³/kg are:

```
2.03  1.07  1.05
1.07  2.03  1.05
1.81  1.81  5.82
```

That leaves out the coupling to shear waves along an axis of low symmetry.

The error bars are numerical, and rounded up. They leave out the functional's own error, which is usually the larger, and all effects of temperature.

These are this log's own runs. The modes and the unstrained crystal's tensors are from those of the earlier logs, whose wall times name their builds.

```
Our DFT code, r²SCAN+rVV10, the stress and forces of a strained cell: 18 atoms (P-31m at rest), 7×7×3 k-points, 500 eV, 3 s (median of 12 runs) on one NVIDIA H100 GPU
Our DFT code, r²SCAN, ε∞ of a strained cell: 18 atoms (P-31m at rest), 5×5×2 k-points, 500 eV, 14 s (median of 12 runs) on one NVIDIA H100 GPU; the unmoved cell's ε∞ took 4 s, but in a newer build
Our DFT code, r²SCAN, ε∞ of a strained cell, from a finer mesh: 18 atoms (P-31m at rest), 7×7×3 k-points, 500 eV, 18 s (median of 2 runs) on one NVIDIA H100 GPU
```
